# Thermal conductivity of the lattice: In2Ni3Si3, polymorph S1

The DFT runs are in VASP (r²SCAN+rVV10).

The nominal charges in In2Ni3Si3 are In +3, Ni +2 and Si -4.

The phonons here are calculated in the learned interatomic potential that was used for the structure search.

Phonons carry heat in two ways. Each mode travels as a particle until it is scattered, which gives κ = Σ c·v·v·τ/V from its heat capacity c, group velocity v and lifetime τ. Where branches lie closer together than their widths, heat also passes between them like a wave. That second part, the coherence, comes from the terms of the Green–Kubo formula that join two different branches at one wave vector, each weighted by a Lorentzian of their difference in frequency with the sum of their widths. It is negligible in simple crystals, but its share grows with temperature, and it can dominate in large or soft cells. Both need the modes' widths, and so the cubic part of the energy.

## Polymorph S1

The structure (32 atoms in the primitive cell) is at rest in the potential, and its harmonic constants come from a supercell of 2944 atoms.

### How anharmonic it is

Six supercells were drawn at each temperature from the harmonic phonons' own distribution of displacements, with zero-point motion and without modes under 0.3 THz. The measure is the rms of the force that the harmonic constants miss, over the rms of the whole force. The test's supercell is smaller than the phonons', and has harmonic constants of its own. Perturbation theory is taken here to be rough where that passes 0.4.

| T (K) | All atoms | Si | Ni | In |
| --- | --- | --- | --- | --- |
| 100 | 0.168 | 0.156 | 0.174 | 0.200 |
| 300 | 0.269 | 0.251 | 0.263 | 0.340 |
| 600 | 0.392 | 0.367 | 0.381 | 0.474 |

### Third-order force constants

Each atom of the primitive cell was moved by ±0.03 Å along each axis, together with each atom within 5.41 Å of it, in a supercell of 256 atoms. That took 49,176 supercells. From the force F on a third atom, Φ = −[F(+,+) − F(+,−) − F(−,+) + F(−,−)]/(4h²), where h is the step. The constants were kept for the 29,822 ordered sets of three atoms, the first in the primitive cell, that all lie within that range of one another. They should not depend on the order of the three, and averaging over the orders changed them by 1.21%. They should also sum to zero over any one atom, since moving the whole crystal costs nothing. The cut-off breaks that rule slightly, and restoring it changed them by 1.57%.

### Widths

A mode decays into two others, or merges with one, at a rate given by the golden rule, and its width is that rate over 2π. The sum runs over a mesh of 264 wave vectors, of which 133 are distinct, with tetrahedra for the conservation of energy. Natural isotopes add a width that doesn't depend on temperature. Widths here are full widths in THz, and a lifetime is τ = 1/(2π × width). These are the optical modes at Γ. The rule fails for a mode that is wider than its frequency, and overstates the isotopes' width in a flat branch. No separate long-range electric term is added to the phonons, so the splitting of longitudinal from transverse optical modes is missing at Γ and rough near it.

| Mode | THz | Width at 100 K | 300 K | 600 K | From isotopes | Lifetime at 300 K (ps) |
| --- | --- | --- | --- | --- | --- | --- |
| 4 | 0.49 | 0.0194 | 0.0605 | 0.1213 | 0.0000 | 2.63 |
| 5 | 0.66 | 0.0126 | 0.0394 | 0.0791 | 0.0000 | 4.04 |
| 6 | 0.72 | 0.0178 | 0.0572 | 0.1152 | 0.0000 | 2.78 |
| 7 | 0.79 | 0.0107 | 0.0343 | 0.0692 | 0.0000 | 4.63 |
| 8 | 1.09 | 0.0158 | 0.0518 | 0.1046 | 0.0000 | 3.07 |
| 9 | 1.33 | 0.0300 | 0.0968 | 0.1952 | 0.0000 | 1.64 |
| 10 | 1.40 | 0.0270 | 0.0883 | 0.1785 | 0.0000 | 1.80 |
| 11 | 1.55 | 0.0269 | 0.0872 | 0.1760 | 0.0000 | 1.82 |
| 12 | 1.60 | 0.0373 | 0.1173 | 0.2359 | 0.0000 | 1.36 |
| 13 | 1.71 | 0.0164 | 0.0551 | 0.1118 | 0.0000 | 2.89 |
| 14 | 1.75 | 0.0700 | 0.2189 | 0.4398 | 0.0000 | 0.727 |
| 15 | 1.80 | 0.0309 | 0.1022 | 0.2067 | 0.0000 | 1.56 |
| 16 | 2.02 | 0.0292 | 0.0991 | 0.2012 | 0.0001 | 1.60 |
| 17 | 2.05 | 0.0289 | 0.0961 | 0.1947 | 0.0001 | 1.65 |
| 18 | 2.49 | 0.0364 | 0.1279 | 0.2611 | 0.0006 | 1.24 |
| 19 | 2.49 | 0.0381 | 0.1327 | 0.2706 | 0.0006 | 1.19 |
| 20 | 2.51 | 0.1364 | 0.4288 | 0.8630 | 0.0003 | 0.371 |
| 21 | 2.52 | 0.0401 | 0.1408 | 0.2876 | 0.0005 | 1.13 |
| 22 | 2.67 | 0.1129 | 0.3650 | 0.7373 | 0.0003 | 0.436 |
| 23 | 2.89 | 0.0379 | 0.1311 | 0.2670 | 0.0004 | 1.21 |
| 24 | 2.97 | 0.0343 | 0.1332 | 0.2751 | 0.0005 | 1.19 |
| 25 | 3.03 | 0.0449 | 0.1538 | 0.3134 | 0.0005 | 1.03 |
| 26 | 3.08 | 0.0564 | 0.1822 | 0.3687 | 0.0003 | 0.872 |
| 27 | 3.18 | 0.0573 | 0.1994 | 0.4073 | 0.0006 | 0.796 |
| 28 | 3.19 | 0.0560 | 0.1880 | 0.3823 | 0.0006 | 0.844 |
| 29 | 3.31 | 0.0707 | 0.2326 | 0.4712 | 0.0006 | 0.683 |
| 30 | 3.36 | 0.0776 | 0.2433 | 0.4902 | 0.0004 | 0.653 |
| 31 | 3.49 | 0.0528 | 0.1704 | 0.3448 | 0.0005 | 0.931 |
| 32 | 3.62 | 0.0246 | 0.0921 | 0.1894 | 0.0007 | 1.72 |
| 33 | 3.65 | 0.0698 | 0.2192 | 0.4416 | 0.0011 | 0.723 |
| 34 | 3.66 | 0.0819 | 0.2604 | 0.5255 | 0.0015 | 0.608 |
| 35 | 3.69 | 0.0242 | 0.0870 | 0.1786 | 0.0005 | 1.82 |
| 36 | 3.85 | 0.0301 | 0.1206 | 0.2506 | 0.0029 | 1.29 |
| 37 | 3.98 | 0.1301 | 0.3842 | 0.7685 | 0.0011 | 0.413 |
| 38 | 4.04 | 0.0577 | 0.2914 | 0.6241 | 0.0051 | 0.537 |
| 39 | 4.05 | 0.0558 | 0.2817 | 0.6034 | 0.0057 | 0.554 |
| 40 | 4.17 | 0.0368 | 0.1375 | 0.2833 | 0.0036 | 1.13 |
| 41 | 4.30 | 0.1079 | 0.3171 | 0.6340 | 0.0007 | 0.501 |
| 42 | 4.45 | 0.0729 | 0.2212 | 0.4441 | 0.0012 | 0.716 |
| 43 | 4.53 | 0.1110 | 0.3287 | 0.6580 | 0.0010 | 0.483 |
| 44 | 4.59 | 0.0515 | 0.1788 | 0.3652 | 0.0025 | 0.878 |
| 45 | 4.60 | 0.0976 | 0.2904 | 0.5819 | 0.0007 | 0.547 |
| 46 | 4.81 | 0.0390 | 0.1288 | 0.2615 | 0.0040 | 1.20 |
| 47 | 5.40 | 0.0635 | 0.1964 | 0.3960 | 0.0047 | 0.792 |
| 48 | 5.72 | 0.0799 | 0.2351 | 0.4709 | 0.0026 | 0.670 |
| 49 | 5.75 | 0.0429 | 0.1527 | 0.3147 | 0.0048 | 1.01 |
| 50 | 5.81 | 0.0397 | 0.1459 | 0.3019 | 0.0097 | 1.02 |
| 51 | 5.87 | 0.0477 | 0.1656 | 0.3398 | 0.0046 | 0.935 |
| 52 | 5.93 | 0.0431 | 0.1483 | 0.3037 | 0.0058 | 1.03 |
| 53 | 6.31 | 0.0470 | 0.1679 | 0.3455 | 0.0072 | 0.909 |
| 54 | 6.35 | 0.0507 | 0.1752 | 0.3591 | 0.0025 | 0.896 |
| 55 | 6.49 | 0.1193 | 0.3655 | 0.7378 | 0.0184 | 0.415 |
| 56 | 6.54 | 0.1145 | 0.3536 | 0.7142 | 0.0121 | 0.435 |
| 57 | 6.87 | 0.1189 | 0.3473 | 0.6973 | 0.0091 | 0.446 |
| 58 | 7.01 | 0.1522 | 0.4433 | 0.8897 | 0.0042 | 0.356 |
| 59 | 7.09 | 0.0978 | 0.2958 | 0.5965 | 0.0110 | 0.519 |
| 60 | 7.22 | 0.1144 | 0.3314 | 0.6646 | 0.0185 | 0.455 |
| 61 | 7.42 | 0.0911 | 0.2937 | 0.5971 | 0.0049 | 0.533 |
| 62 | 7.45 | 0.0638 | 0.2377 | 0.4918 | 0.0021 | 0.664 |
| 63 | 7.61 | 0.1036 | 0.3537 | 0.7248 | 0.0066 | 0.442 |
| 64 | 7.61 | 0.1146 | 0.3568 | 0.7217 | 0.0088 | 0.435 |
| 65 | 7.71 | 0.0816 | 0.2758 | 0.5635 | 0.0056 | 0.566 |
| 66 | 7.81 | 0.0636 | 0.2040 | 0.4133 | 0.0039 | 0.766 |
| 67 | 7.85 | 0.0655 | 0.2197 | 0.4472 | 0.0042 | 0.711 |
| 68 | 7.92 | 0.0675 | 0.2453 | 0.5060 | 0.0029 | 0.641 |
| 69 | 8.08 | 0.0621 | 0.2046 | 0.4154 | 0.0017 | 0.772 |
| 70 | 8.08 | 0.0629 | 0.2068 | 0.4199 | 0.0019 | 0.762 |
| 71 | 8.55 | 0.0776 | 0.3032 | 0.6314 | 0.0064 | 0.514 |
| 72 | 8.56 | 0.0778 | 0.3030 | 0.6308 | 0.0052 | 0.516 |
| 73 | 8.80 | 0.1845 | 0.5542 | 1.1189 | 0.0021 | 0.286 |
| 74 | 8.81 | 0.1860 | 0.5548 | 1.1190 | 0.0025 | 0.286 |
| 75 | 9.64 | 0.0774 | 0.1949 | 0.3828 | 0.0087 | 0.782 |
| 76 | 9.65 | 0.0759 | 0.1929 | 0.3794 | 0.0065 | 0.798 |
| 77 | 9.89 | 0.0829 | 0.1964 | 0.3822 | 0.0128 | 0.761 |
| 78 | 9.89 | 0.0809 | 0.1916 | 0.3730 | 0.0122 | 0.781 |
| 79 | 10.31 | 0.1197 | 0.2811 | 0.5458 | 0.0345 | 0.504 |
| 80 | 10.31 | 0.1678 | 0.4058 | 0.7910 | 0.0195 | 0.374 |
| 81 | 10.32 | 0.1622 | 0.3894 | 0.7583 | 0.0204 | 0.388 |
| 82 | 10.39 | 0.1232 | 0.2859 | 0.5543 | 0.0015 | 0.554 |
| 83 | 10.85 | 0.1283 | 0.2895 | 0.5586 | 0.0129 | 0.526 |
| 84 | 10.87 | 0.1381 | 0.3112 | 0.6004 | 0.0350 | 0.460 |
| 85 | 10.90 | 0.0916 | 0.2030 | 0.3908 | 0.0007 | 0.781 |
| 86 | 10.99 | 0.0816 | 0.1810 | 0.3485 | 0.0129 | 0.821 |
| 87 | 11.16 | 0.1041 | 0.2326 | 0.4480 | 0.0493 | 0.565 |
| 88 | 11.16 | 0.1078 | 0.2406 | 0.4634 | 0.0385 | 0.570 |
| 89 | 11.21 | 0.1248 | 0.2745 | 0.5276 | 0.0479 | 0.494 |
| 90 | 11.33 | 0.1314 | 0.2862 | 0.5494 | 0.0896 | 0.424 |
| 91 | 11.69 | 0.4206 | 0.9063 | 1.7359 | 0.0001 | 0.176 |
| 92 | 11.69 | 0.4103 | 0.8842 | 1.6936 | 0.0000 | 0.180 |
| 93 | 11.81 | 0.0662 | 0.1409 | 0.2693 | 0.0055 | 1.09 |
| 94 | 11.82 | 0.0681 | 0.1450 | 0.2773 | 0.0055 | 1.06 |
| 95 | 12.04 | 0.3407 | 0.7282 | 1.3921 | 0.0429 | 0.206 |
| 96 | 12.04 | 0.3456 | 0.7380 | 1.4108 | 0.0427 | 0.204 |

Over the whole mesh at 300 K, with the branches numbered by frequency and the means weighted by heat capacity:

| Branch | Mean THz | Heat capacity (kJ/(m³ K)) | Mean speed (km/s) | Mean width (THz) | Particle conductivity (mW/(m K)) |
| --- | --- | --- | --- | --- | --- |
| 1 | 0.70 | 25.2 | 1.024 | 0.1836 | 15.2 |
| 2 | 0.96 | 28.4 | 0.689 | 0.1266 | 21.4 |
| 3 | 1.13 | 28.4 | 0.659 | 0.1300 | 12.4 |
| 4 | 1.30 | 28.5 | 0.781 | 0.1647 | 21.1 |
| 5 | 1.47 | 28.5 | 0.755 | 0.1598 | 13.4 |
| 6 | 1.59 | 28.5 | 0.709 | 0.1634 | 10.8 |
| 7 | 1.75 | 28.4 | 0.616 | 0.1567 | 10.2 |
| 8 | 1.83 | 28.4 | 0.696 | 0.1208 | 18.2 |
| 9 | 1.90 | 28.4 | 0.691 | 0.1427 | 16.5 |
| 10 | 2.02 | 28.4 | 0.691 | 0.1429 | 9.9 |
| 11 | 2.11 | 28.3 | 0.670 | 0.1511 | 7.6 |
| 12 | 2.21 | 28.3 | 0.728 | 0.1798 | 8.0 |
| 13 | 2.36 | 28.3 | 0.667 | 0.2131 | 5.9 |
| 14 | 2.44 | 28.2 | 0.634 | 0.2386 | 5.8 |
| 15 | 2.57 | 28.2 | 0.621 | 0.2203 | 5.4 |
| 16 | 2.71 | 28.2 | 0.738 | 0.2194 | 7.7 |
| 17 | 2.80 | 28.1 | 0.752 | 0.2301 | 6.5 |
| 18 | 2.89 | 28.1 | 0.602 | 0.2299 | 4.0 |
| 19 | 2.98 | 28.1 | 0.674 | 0.1837 | 5.7 |
| 20 | 3.05 | 28.0 | 0.626 | 0.1896 | 4.9 |
| 21 | 3.12 | 28.0 | 0.667 | 0.1811 | 4.8 |
| 22 | 3.19 | 28.0 | 0.694 | 0.1765 | 6.8 |
| 23 | 3.26 | 28.0 | 0.586 | 0.2205 | 5.0 |
| 24 | 3.35 | 27.9 | 0.587 | 0.1794 | 4.1 |
| 25 | 3.42 | 27.9 | 0.523 | 0.1751 | 3.1 |
| 26 | 3.48 | 27.9 | 0.514 | 0.1736 | 3.0 |
| 27 | 3.54 | 27.9 | 0.511 | 0.1533 | 3.4 |
| 28 | 3.59 | 27.8 | 0.467 | 0.1627 | 2.6 |
| 29 | 3.67 | 27.8 | 0.503 | 0.1821 | 3.3 |
| 30 | 3.74 | 27.8 | 0.445 | 0.1832 | 2.5 |
| 31 | 3.81 | 27.7 | 0.459 | 0.1941 | 2.7 |
| 32 | 3.88 | 27.7 | 0.552 | 0.1784 | 4.1 |
| 33 | 3.95 | 27.7 | 0.569 | 0.1670 | 4.2 |
| 34 | 4.01 | 27.6 | 0.561 | 0.1708 | 4.0 |
| 35 | 4.11 | 27.6 | 0.599 | 0.1945 | 4.5 |
| 36 | 4.19 | 27.6 | 0.575 | 0.1869 | 4.2 |
| 37 | 4.27 | 27.5 | 0.604 | 0.1941 | 4.9 |
| 38 | 4.36 | 27.5 | 0.526 | 0.1988 | 3.9 |
| 39 | 4.45 | 27.4 | 0.655 | 0.1813 | 5.9 |
| 40 | 4.55 | 27.4 | 0.535 | 0.1704 | 4.2 |
| 41 | 4.67 | 27.3 | 0.780 | 0.1770 | 7.5 |
| 42 | 4.75 | 27.3 | 0.748 | 0.1737 | 7.5 |
| 43 | 4.92 | 27.2 | 0.839 | 0.1660 | 11.6 |
| 44 | 4.98 | 27.1 | 0.690 | 0.1806 | 8.7 |
| 45 | 5.21 | 27.0 | 0.887 | 0.1749 | 9.0 |
| 46 | 5.27 | 27.0 | 0.842 | 0.1662 | 8.6 |
| 47 | 5.59 | 26.8 | 0.679 | 0.1977 | 6.2 |
| 48 | 5.65 | 26.7 | 0.637 | 0.1960 | 5.5 |
| 49 | 5.85 | 26.6 | 0.726 | 0.1904 | 5.4 |
| 50 | 5.89 | 26.6 | 0.696 | 0.1942 | 4.9 |
| 51 | 6.14 | 26.4 | 0.778 | 0.1992 | 5.6 |
| 52 | 6.21 | 26.4 | 0.678 | 0.2047 | 4.1 |
| 53 | 6.34 | 26.3 | 0.623 | 0.2040 | 3.4 |
| 54 | 6.39 | 26.2 | 0.615 | 0.2054 | 3.3 |
| 55 | 6.61 | 26.1 | 0.567 | 0.2880 | 2.7 |
| 56 | 6.66 | 26.0 | 0.554 | 0.2913 | 2.2 |
| 57 | 6.87 | 25.9 | 0.525 | 0.2284 | 3.7 |
| 58 | 6.93 | 25.8 | 0.562 | 0.2323 | 3.6 |
| 59 | 7.08 | 25.7 | 0.438 | 0.2428 | 2.0 |
| 60 | 7.14 | 25.7 | 0.443 | 0.2513 | 1.8 |
| 61 | 7.28 | 25.6 | 0.482 | 0.2608 | 1.8 |
| 62 | 7.35 | 25.5 | 0.435 | 0.2469 | 1.5 |
| 63 | 7.50 | 25.4 | 0.527 | 0.2742 | 1.8 |
| 64 | 7.57 | 25.4 | 0.418 | 0.2738 | 1.1 |
| 65 | 7.71 | 25.2 | 0.506 | 0.2414 | 1.8 |
| 66 | 7.81 | 25.2 | 0.529 | 0.2234 | 2.1 |
| 67 | 8.10 | 24.9 | 0.619 | 0.2723 | 2.5 |
| 68 | 8.13 | 24.9 | 0.613 | 0.2813 | 2.4 |
| 69 | 8.36 | 24.7 | 0.362 | 0.2918 | 0.7 |
| 70 | 8.37 | 24.7 | 0.381 | 0.2913 | 0.8 |
| 71 | 8.58 | 24.5 | 0.431 | 0.3062 | 1.0 |
| 72 | 8.61 | 24.5 | 0.406 | 0.2947 | 0.9 |
| 73 | 9.03 | 24.1 | 0.319 | 0.4027 | 0.4 |
| 74 | 9.04 | 24.1 | 0.289 | 0.4022 | 0.3 |
| 75 | 9.43 | 23.7 | 0.476 | 0.2440 | 2.0 |
| 76 | 9.45 | 23.7 | 0.475 | 0.2426 | 2.2 |
| 77 | 9.64 | 23.5 | 0.387 | 0.2434 | 0.9 |
| 78 | 9.68 | 23.5 | 0.352 | 0.2467 | 0.8 |
| 79 | 10.00 | 23.2 | 0.584 | 0.3082 | 2.6 |
| 80 | 10.02 | 23.2 | 0.536 | 0.3197 | 2.2 |
| 81 | 10.12 | 23.1 | 0.382 | 0.3048 | 0.8 |
| 82 | 10.14 | 23.1 | 0.429 | 0.2884 | 1.2 |
| 83 | 10.38 | 22.8 | 0.761 | 0.2864 | 4.4 |
| 84 | 10.40 | 22.8 | 0.714 | 0.2832 | 4.0 |
| 85 | 11.01 | 22.2 | 0.229 | 0.3602 | 0.2 |
| 86 | 11.03 | 22.2 | 0.219 | 0.3622 | 0.2 |
| 87 | 11.15 | 22.1 | 0.292 | 0.3085 | 0.4 |
| 88 | 11.18 | 22.1 | 0.273 | 0.3131 | 0.3 |
| 89 | 11.24 | 22.0 | 0.257 | 0.3231 | 0.3 |
| 90 | 11.27 | 22.0 | 0.288 | 0.3307 | 0.4 |
| 91 | 11.37 | 21.9 | 0.373 | 0.3532 | 0.7 |
| 92 | 11.42 | 21.8 | 0.298 | 0.3650 | 0.5 |
| 93 | 12.18 | 21.0 | 0.538 | 0.7796 | 0.6 |
| 94 | 12.18 | 21.0 | 0.540 | 0.7752 | 0.6 |
| 95 | 12.47 | 20.7 | 0.875 | 0.7044 | 1.5 |
| 96 | 12.47 | 20.7 | 0.873 | 0.7007 | 1.5 |

The heat capacity comes to 2.49 MJ/(m³ K), and the last column to 0.447 W/(m K). The mean mode moves at 0.58 km/s and has a width of 0.24 THz, against a mean spacing between branches of 13.22/96 = 0.14 THz. Weighted by the particle conductivity, the median speed is 1.22 km/s, the median lifetime 1.1 ps and the median mean free path 1.4 nm.

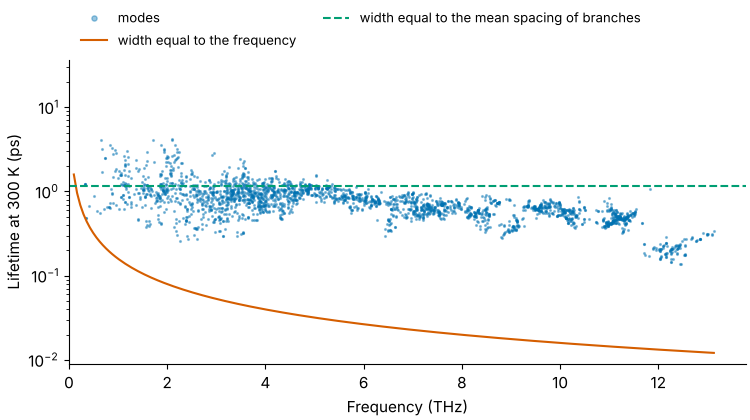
The lifetimes at 300 K of 2,500 modes of S1, picked at random from the mesh's distinct wave vectors. Modes below the dashed line overlap their neighbours, as do some above it where branches crowd. Below the solid line a mode would hardly oscillate, and none of those drawn lies there.

### The conductivity

Conductivities are in W/(m K). x, y and z are the Cartesian axes in which the conventional cell's unit vectors are a = (1.000, 0.000, 0.003), b = (0.006, 1.000, 0.003), c = (0.041, 0.038, 0.998).

| T (K) | xx | yy | zz | yz | xz | xy | Mean as particles | Mean between branches | Mean in total | Width ÷ frequency, capped at 100%, mean by heat capacity |
| --- | --- | --- | --- | --- | --- | --- | --- | --- | --- | --- |
| 50 | 2.237 | 2.357 | 0.897 | 0.002 | −0.046 | −0.015 | 1.760 | 0.070 | 1.830 | 1.1% |
| 100 | 1.654 | 1.761 | 0.596 | −0.017 | −0.032 | 0.002 | 1.145 | 0.192 | 1.337 | 1.9% |
| 150 | 1.324 | 1.459 | 0.518 | −0.023 | −0.027 | 0.006 | 0.831 | 0.269 | 1.100 | 2.7% |
| 200 | 1.131 | 1.273 | 0.484 | −0.027 | −0.025 | 0.008 | 0.648 | 0.314 | 0.963 | 3.5% |
| 300 | 0.918 | 1.059 | 0.452 | −0.031 | −0.022 | 0.010 | 0.447 | 0.363 | 0.810 | 5.1% |
| 400 | 0.804 | 0.940 | 0.436 | −0.033 | −0.020 | 0.011 | 0.340 | 0.387 | 0.727 | 6.7% |
| 500 | 0.733 | 0.863 | 0.426 | −0.035 | −0.018 | 0.011 | 0.274 | 0.400 | 0.674 | 8.4% |
| 600 | 0.684 | 0.809 | 0.419 | −0.036 | −0.017 | 0.011 | 0.229 | 0.408 | 0.637 | 10.0% |
| 750 | 0.634 | 0.751 | 0.411 | −0.038 | −0.015 | 0.011 | 0.184 | 0.414 | 0.598 | 12.4% |
| 900 | 0.599 | 0.709 | 0.404 | −0.038 | −0.014 | 0.010 | 0.154 | 0.417 | 0.571 | 14.9% |

At 300 K the principal values are 0.449, 0.918 and 1.06, and the terms between branches give 45% of the mean. From 300 to 600 K the mean goes as T to the power −0.35, where particles with a classical heat capacity would give −1. The value at 50 K hangs on few modes, and is the least sure.

With the heat capacity C, the mean conductivity gives the diffusivity κ/C, which sets how fast a change of temperature spreads, and the effusivity √(κC), which sets how much heat a surface takes up.

| T (K) | κ (W/(m K)) | C (MJ/(m³ K)) | Diffusivity (mm²/s) | Effusivity (W √s/(m² K)) |
| --- | --- | --- | --- | --- |
| 100 | 1.34 | 1.49 | 0.898 | 1410 |
| 300 | 0.810 | 2.49 | 0.325 | 1420 |
| 600 | 0.637 | 2.67 | 0.238 | 1310 |

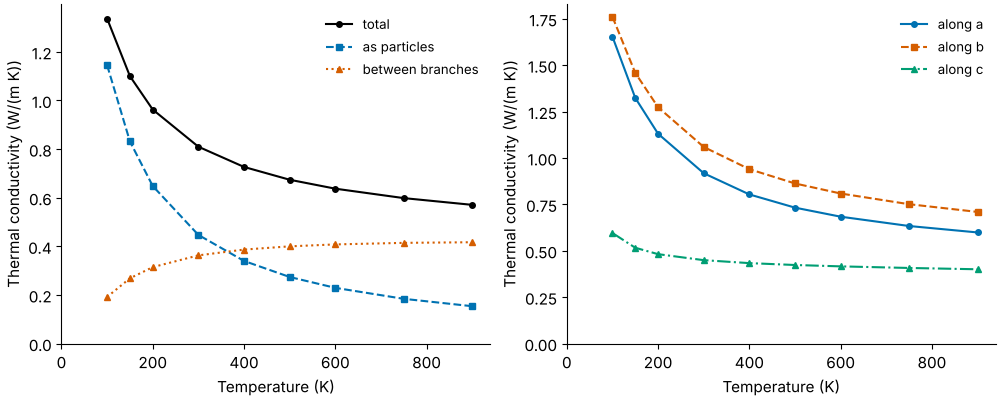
The lattice's thermal conductivity of S1, from the first run (on a mesh, with Lorentzian lines), as the mean over directions with its two parts (left), and in total along the conventional cell's axes (right).

### Which phonons carry it

| Frequency (THz) | Particle conductivity at 300 K (mW/(m K)) |
| --- | --- |
| 0.00 to 0.66 | 30.2 |
| 0.66 to 1.32 | 67.8 |
| 1.32 to 1.98 | 55.1 |
| 1.98 to 2.64 | 39.1 |
| 2.64 to 3.31 | 37.9 |
| 3.31 to 3.97 | 28.6 |
| 3.97 to 4.63 | 39.1 |
| 4.63 to 5.29 | 42.5 |
| 5.29 to 5.95 | 26.5 |
| 5.95 to 6.61 | 17.1 |
| 6.61 to 7.27 | 15.5 |
| 7.27 to 7.93 | 11.0 |
| 7.93 to 8.59 | 6.3 |
| 8.59 to 9.26 | 1.7 |
| 9.26 to 9.92 | 8.0 |
| 9.92 to 10.58 | 11.4 |
| 10.58 to 11.24 | 3.1 |
| 11.24 to 11.90 | 2.2 |
| 11.90 to 12.56 | 2.3 |
| 12.56 to 13.22 | 1.5 |

| Mean free path up to (nm) | Share of the particle conductivity |
| --- | --- |
| 0.12 | 0.4% |
| 0.24 | 2.8% |
| 0.48 | 12.1% |
| 0.96 | 35.3% |
| 1.9 | 62.0% |
| 3.9 | 81.4% |
| 7.7 | 91.1% |
| 15 | 93.5% |
| 31 | 98.7% |

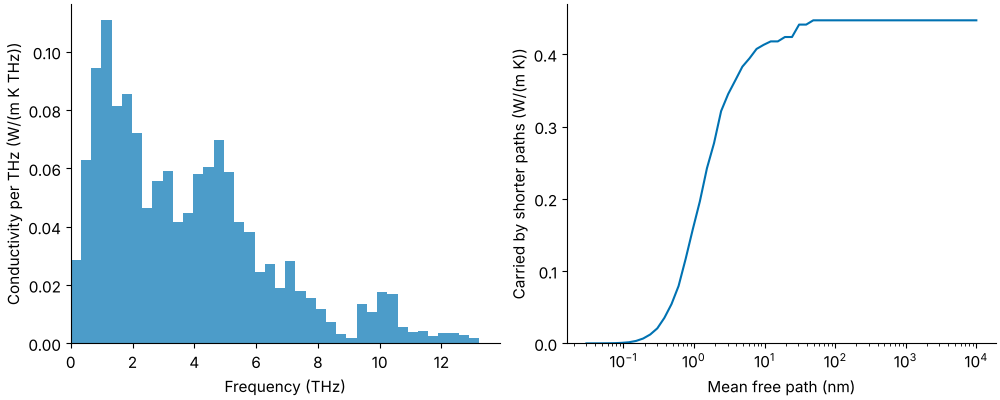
Which phonons of S1 carry the particle part of the conductivity at 300 K, by frequency (left) and accumulated over mean free path (right). Half of it comes from under 3.2 THz, and half from paths shorter than 1.4 nm.

Walls a distance L apart add a rate of about v/L to each mode. This is the mean conductivity with them, taking the terms between branches as unchanged, beside that of an isotopically pure crystal.

| T (K) | Large crystal | L = 10 nm | L = 30 nm | L = 100 nm | L = 1,000 nm | No isotopes |
| --- | --- | --- | --- | --- | --- | --- |
| 100 | 1.34 | 0.874 | 1.08 | 1.22 | 1.32 | 1.36 |
| 300 | 0.810 | 0.728 | 0.772 | 0.796 | 0.808 | 0.815 |
| 600 | 0.637 | 0.612 | 0.626 | 0.633 | 0.637 | 0.639 |

### Convergence

At 300 K, as means over directions in W/(m K):

| Run | Wave vectors | Range of the constants (Å) | As particles | Between branches | Total |
| --- | --- | --- | --- | --- | --- |
| Main | 264 | 5.41 | 0.447 | 0.363 | 0.810 |
| Coarser mesh | 63 | 5.41 | 0.396 | 0.361 | 0.757 |
| Coarser mesh and shorter range | 63 | 4.44 | 0.401 | 0.360 | 0.761 |

The bar below also uses the test against r²SCAN+rVV10 that was made for the thermal expansion, in which the potential's harmonic forces were 1.00 times DFT's, and its anharmonic ones 0.98 times.

The runs' differences give an error bar on the mean at 300 K. Where the finer mesh gives more, what a mesh misses is taken to go as its spacing. The particle part goes as the harmonic constants to the power 3.5, over the square of the cubic ones, and the coherence roughly as the root of the harmonic ones. Scaling each set to match DFT's forces gives the last two rows.

| Source | Arithmetic | Change (W/(m K)) |
| --- | --- | --- |
| Mesh, carried on to an endless one | (0.810 − 0.757)/(∛(264/63) − 1) | 0.087 |
| Range of the constants | 0.761 − 0.757 | 0.004 |
| The potential against DFT, in the particle part | 0.447 × (0.98²/1.00^3.5 − 1) | −0.018 |
| The potential against DFT, in the coherence | 0.363 × (1/√1.00 − 1) | 0.000 |

The root of the sum of their squares is 0.089 W/(m K).

A finite mesh misses the longest sound waves, and relaxation times treat collisions that keep the crystal momentum as if they resisted the flow. Both tend to make the value too low, and leaving out four-phonon scattering and defects makes it too high.

## The polymorph's values

At 300 K the mean is 0.81 ± 0.09 W/(m K). That bar is the mean's alone, and covers the mesh and the range of the third-order constants, and the potential's difference from DFT. It doesn't cover the harmonic supercell's size, four-phonon scattering, the shift of frequencies with temperature or defects, which may matter more.

At 300 K S1 conducts 0.918, 1.06 and 0.450 W/(m K) along its conventional axes a, b and c. Half of its particle part comes from mean free paths under 1.4 nm, and grains of 30 nm would bring the mean down to 0.772 W/(m K).

This is the lattice's part alone. If it is a metal, as in the DFT that relaxed it, the electrons carry heat too and scatter the phonons, and both are left out. With the force constants interpolated between the supercell's own wave vectors, S1 has imaginary modes down to 0.34i THz, which are left out of any sum that meets them. At q = (−3/8, −7/16, −1/4) in the conventional cell's reciprocal axes, interpolation gives 0.34i THz, and a supercell that holds that wave vector gives 0.34i THz. So the structure may distort when cold, and values that hang on the lowest modes are unsure. For In in S1 47% of the rms force isn't harmonic at 600 K, so that element's motion is rough from there. No separate long-range electric term is added to the phonons, so the splitting of longitudinal from transverse optical modes is missing at Γ and rough near it. The values are for a perfect crystal, and assume that the phase survives at each temperature.


